# Absorption with the atoms in motion: Nb2V6SnO21, polymorph S2389

The nominal charges in Nb2V6SnO21 are Nb +5, V +5, Sn +2 and O -2.

## Absorption with the atoms in motion, of Nb2V6SnO21 in polymorph S2389

Structure: S2389 (P1), 60 atoms
Spins: parallel (V↑, V↑), held fully ordered at every temperature; U − J: V 2.6 eV, from the calculation of the Hubbard U

Displacing a supercell's atoms lets light drive transitions that the static crystal forbids, by momentum or by symmetry, and it shifts and smears the allowed ones. So the independent-particle spectrum of the main supercell of 60 atoms, from the calculation of the gap against temperature, is compared at rest and as displaced for 300 K. Each is VASP's, in r²SCAN+rVV10+U at the held density, on a 3×3×3 mesh of 14 distinct wave vectors, with Gaussians of 0.1 eV. It is used up to 3.04 eV, within which the empty bands cover every transition. The density comes from one wave vector and the mesh need not have the crystal's symmetry, so directions that should be alike can differ a little.

### At rest

The least gap on the mesh is 1.2308 eV. VASP printed these diagonal components:

```
  frequency dependent IMAGINARY DIELECTRIC FUNCTION (independent particle, no local field effects) density-density
     E(ev)      X         Y         Z
    0.000000    0.000000    0.000000    0.000000
    0.100000    0.000000    0.000000    0.000000
    0.200000    0.000000    0.000000    0.000000
    0.300000    0.000000    0.000000    0.000000
    0.400000    0.000000    0.000000    0.000000
    0.500000    0.000000    0.000000    0.000000
    0.600000    0.000000    0.000000    0.000000
    0.700000    0.000000    0.000000    0.000000
    0.800000    0.000000    0.000000    0.000000
    0.900000    0.000000    0.000000    0.000000
    1.000000    0.000001    0.000000    0.000013
    1.100000    0.000195    0.000150    0.001876
    1.200000    0.008313    0.011763    0.047974
    1.300000    0.089361    0.185203    0.279089
    1.400000    0.316917    0.614409    0.604455
    1.500000    0.520374    0.765660    0.985769
    1.600000    0.651794    0.808694    1.139097
    1.700000    0.842595    0.605944    0.992220
    1.800000    1.111251    0.496578    1.101230
    1.900000    1.312368    0.681340    1.138475
    2.000000    1.534825    0.824567    1.049726
    2.100000    1.354019    0.868990    0.918119
    2.200000    0.882143    0.797138    0.751354
    2.300000    0.553416    0.664365    0.644939
    2.400000    0.521431    0.503705    0.533712
    2.500000    0.483572    0.405404    0.522577
    2.600000    0.437034    0.379898    0.610928
    2.700000    0.420497    0.345769    0.561366
    2.800000    0.421533    0.341813    0.512976
    2.900000    0.431569    0.388381    0.570727
    3.000000    0.400746    0.447726    0.578373
```

### At 300 K, pattern 1, forward

The least gap on the mesh is 0.6943 eV. VASP printed these diagonal components:

```
  frequency dependent IMAGINARY DIELECTRIC FUNCTION (independent particle, no local field effects) density-density
     E(ev)      X         Y         Z
    0.000000   -0.000000    0.000000   -0.000000
    0.100000    0.000000    0.000000    0.000000
    0.200000    0.000000    0.000000    0.000001
    0.300000    0.000000    0.000000    0.000000
    0.400000    0.000000    0.000001    0.000005
    0.500000    0.000090    0.000312    0.001364
    0.600000    0.004423    0.014756    0.053654
    0.700000    0.033268    0.102132    0.309651
    0.800000    0.049634    0.132093    0.300009
    0.900000    0.161094    0.360545    0.513758
    1.000000    0.511361    1.003187    2.717152
    1.100000    0.518322    1.092221    5.143657
    1.200000    0.308395    0.678799    3.132314
    1.300000    0.308219    0.621609    1.154819
    1.400000    0.324659    0.492600    0.598069
    1.500000    0.413449    0.481117    0.655201
    1.600000    0.519253    0.569417    0.772604
    1.700000    0.718029    0.599601    0.764881
    1.800000    0.899794    0.536903    0.658797
    1.900000    0.935134    0.557365    0.709290
    2.000000    0.981645    0.593761    0.755080
    2.100000    0.951664    0.482360    0.635502
    2.200000    0.611983    0.388929    0.475959
    2.300000    0.403177    0.338195    0.469895
    2.400000    0.435025    0.336365    0.588055
    2.500000    0.639011    0.419397    0.664756
    2.600000    0.795472    0.476897    0.632543
    2.700000    0.864880    0.609326    0.684433
    2.800000    0.884362    0.751229    0.807564
    2.900000    0.935481    0.845558    0.836026
    3.000000    1.039941    1.022937    0.897039
```

### At 300 K, pattern 1, reversed

The least gap on the mesh is 0.9469 eV. VASP printed these diagonal components:

```
  frequency dependent IMAGINARY DIELECTRIC FUNCTION (independent particle, no local field effects) density-density
     E(ev)      X         Y         Z
    0.000000    0.000000   -0.000000   -0.000000
    0.100000    0.000000    0.000000    0.000000
    0.200000    0.000000    0.000000    0.000000
    0.300000    0.000000    0.000000    0.000000
    0.400000    0.000000    0.000000    0.000000
    0.500000    0.000000    0.000000    0.000000
    0.600000    0.000000    0.000000    0.000000
    0.700000    0.000005    0.000003    0.000037
    0.800000    0.000604    0.000308    0.007800
    0.900000    0.016273    0.008045    0.339602
    1.000000    0.130461    0.081123    3.004435
    1.100000    0.336631    0.317033    5.240374
    1.200000    0.328206    0.437175    2.340798
    1.300000    0.250399    0.368330    1.013287
    1.400000    0.299057    0.327360    0.836170
    1.500000    0.554755    0.421710    0.839047
    1.600000    1.000138    0.501800    0.830343
    1.700000    1.204116    0.577200    0.817549
    1.800000    1.126678    0.679639    0.697112
    1.900000    0.976626    0.579280    0.604620
    2.000000    0.886555    0.508375    0.812008
    2.100000    0.921294    0.525184    1.140395
    2.200000    0.978190    0.439365    1.011474
    2.300000    0.685688    0.350713    0.575727
    2.400000    0.556661    0.357373    0.417503
    2.500000    0.534515    0.383457    0.384696
    2.600000    0.571630    0.372227    0.374150
    2.700000    0.667318    0.354953    0.399294
    2.800000    0.702203    0.379125    0.524612
    2.900000    0.703308    0.456306    0.674877
    3.000000    0.824679    0.601105    0.820271
```

### At 300 K, pattern 2, forward

The least gap on the mesh is 0.3177 eV. VASP printed these diagonal components:

```
  frequency dependent IMAGINARY DIELECTRIC FUNCTION (independent particle, no local field effects) density-density
     E(ev)      X         Y         Z
    0.000000    0.000000   -0.000000   -0.000000
    0.100000    0.001561    0.002279    0.003542
    0.200000    0.019681    0.008583    0.038848
    0.300000    0.129482    0.017952    0.224592
    0.400000    0.334533    0.047671    0.661872
    0.500000    1.300624    0.141160    2.249217
    0.600000    3.386644    0.375901    5.124763
    0.700000    3.567486    0.574434    5.664436
    0.800000    1.781099    0.646511    2.623869
    0.900000    1.243049    0.912029    1.580931
    1.000000    2.223865    1.508244    2.301175
    1.100000    3.105823    1.662872    2.449704
    1.200000    3.430353    1.422893    1.548125
    1.300000    3.235271    1.374451    1.326981
    1.400000    1.946359    1.099053    1.164733
    1.500000    1.099894    0.946551    1.015737
    1.600000    0.709376    0.801769    0.894411
    1.700000    0.504719    0.605670    0.861688
    1.800000    0.439372    0.470201    1.043304
    1.900000    0.438613    0.440214    1.122961
    2.000000    0.447674    0.441149    1.167974
    2.100000    0.529597    0.472376    1.180313
    2.200000    0.575244    0.500072    1.149155
    2.300000    0.472175    0.516531    0.869936
    2.400000    0.375325    0.512394    0.632299
    2.500000    0.354870    0.474493    0.601674
    2.600000    0.345501    0.491753    0.594263
    2.700000    0.421480    0.469795    0.641520
    2.800000    0.518698    0.548167    0.726167
    2.900000    0.612796    0.730532    0.865303
    3.000000    0.828727    1.051313    1.176418
```

### At 300 K, pattern 2, reversed

The least gap on the mesh is 1.4738 eV. VASP printed these diagonal components:

```
  frequency dependent IMAGINARY DIELECTRIC FUNCTION (independent particle, no local field effects) density-density
     E(ev)      X         Y         Z
    0.000000    0.000000    0.000000    0.000000
    0.100000    0.000000    0.000000    0.000000
    0.200000    0.000000    0.000000    0.000000
    0.300000    0.000000    0.000000    0.000000
    0.400000    0.000000    0.000000    0.000000
    0.500000    0.000000    0.000000    0.000000
    0.600000    0.000000    0.000000    0.000000
    0.700000    0.000000    0.000000    0.000000
    0.800000    0.000000    0.000000    0.000000
    0.900000    0.000000    0.000000    0.000000
    1.000000    0.000000    0.000000    0.000000
    1.100000    0.000000    0.000000    0.000000
    1.200000    0.000011    0.000003    0.000002
    1.300000    0.001652    0.000554    0.000290
    1.400000    0.053881    0.023981    0.008696
    1.500000    0.396178    0.246013    0.072424
    1.600000    0.732848    0.633678    0.192473
    1.700000    0.706399    0.694330    0.276382
    1.800000    1.313946    0.477147    0.503673
    1.900000    2.119300    0.500784    0.807790
    2.000000    1.957262    0.669787    0.768970
    2.100000    1.208118    0.550768    0.617271
    2.200000    0.503367    0.329571    0.579436
    2.300000    0.329721    0.292867    0.533944
    2.400000    0.362278    0.322663    0.509496
    2.500000    0.353477    0.390542    0.529215
    2.600000    0.382727    0.461988    0.554933
    2.700000    0.434688    0.550378    0.654013
    2.800000    0.390866    0.569066    0.665198
    2.900000    0.377775    0.583154    0.657247
    3.000000    0.490921    0.739209    0.664364
```

### The onset and the weight

VASP's data file has the same curves more finely. Averaged over the three directions, over steps of 0.02 eV, and over each pair of arrangements, they are:

```
E (eV), at rest, pattern 1, pattern 2
0.02 0.0000 0.0000 0.0001
0.04 0.0000 0.0000 0.0002
0.06 0.0000 0.0000 0.0004
0.08 0.0000 0.0000 0.0007
0.10 0.0000 0.0000 0.0012
0.12 0.0000 0.0000 0.0020
0.14 0.0000 0.0000 0.0031
0.16 0.0000 0.0000 0.0048
0.18 0.0000 0.0000 0.0074
0.20 0.0000 0.0000 0.0113
0.22 0.0000 0.0000 0.0169
0.24 0.0000 0.0000 0.0248
0.26 0.0000 0.0000 0.0350
0.28 0.0000 0.0000 0.0476
0.30 0.0000 0.0000 0.0621
0.32 0.0000 0.0000 0.0781
0.34 0.0000 0.0000 0.0956
0.36 0.0000 0.0000 0.1157
0.38 0.0000 0.0000 0.1409
0.40 0.0000 0.0000 0.1748
0.42 0.0000 0.0000 0.2220
0.44 0.0000 0.0000 0.2869
0.46 0.0000 0.0000 0.3731
0.48 0.0000 0.0001 0.4829
0.50 0.0000 0.0003 0.6166
0.52 0.0000 0.0007 0.7722
0.54 0.0000 0.0017 0.9454
0.56 0.0000 0.0035 1.1287
0.58 0.0000 0.0069 1.3113
0.60 0.0000 0.0123 1.4793
0.62 0.0000 0.0205 1.6172
0.64 0.0000 0.0316 1.7096
0.66 0.0000 0.0452 1.7449
0.68 0.0000 0.0600 1.7178
0.70 0.0000 0.0740 1.6313
0.72 0.0000 0.0848 1.4965
0.74 0.0000 0.0906 1.3308
0.76 0.0000 0.0909 1.1546
0.78 0.0000 0.0870 0.9873
0.80 0.0000 0.0819 0.8440
0.82 0.0000 0.0804 0.7337
0.84 0.0000 0.0881 0.6589
0.86 0.0000 0.1117 0.6180
0.88 0.0000 0.1583 0.6075
0.90 0.0000 0.2356 0.6242
0.92 0.0000 0.3510 0.6657
0.94 0.0000 0.5106 0.7298
0.96 0.0000 0.7167 0.8126
0.98 0.0000 0.9649 0.9076
1.00 0.0000 1.2417 1.0050
1.02 0.0000 1.5236 1.0931
1.04 0.0000 1.7798 1.1614
1.06 0.0001 1.9774 1.2026
1.08 0.0003 2.0894 1.2148
1.10 0.0008 2.1019 1.2020
1.12 0.0017 2.0180 1.1727
1.14 0.0036 1.8566 1.1372
1.16 0.0070 1.6469 1.1046
1.18 0.0131 1.4210 1.0810
1.20 0.0230 1.2062 1.0674
1.22 0.0384 1.0207 1.0607
1.24 0.0610 0.8725 1.0553
1.26 0.0925 0.7610 1.0445
1.28 0.1338 0.6797 1.0232
1.30 0.1851 0.6203 0.9891
1.32 0.2452 0.5753 0.9427
1.34 0.3116 0.5396 0.8872
1.36 0.3805 0.5115 0.8274
1.38 0.4482 0.4912 0.7689
1.40 0.5116 0.4803 0.7168
1.42 0.5692 0.4800 0.6750
1.44 0.6214 0.4899 0.6459
1.46 0.6694 0.5085 0.6299
1.48 0.7145 0.5331 0.6254
1.50 0.7571 0.5609 0.6298
1.52 0.7957 0.5898 0.6393
1.54 0.8281 0.6183 0.6499
1.56 0.8517 0.6461 0.6584
1.58 0.8644 0.6731 0.6623
1.60 0.8659 0.6988 0.6604
1.62 0.8581 0.7226 0.6530
1.64 0.8444 0.7433 0.6415
1.66 0.8296 0.7601 0.6282
1.68 0.8183 0.7723 0.6162
1.70 0.8141 0.7800 0.6087
1.72 0.8189 0.7834 0.6086
1.74 0.8323 0.7832 0.6184
1.76 0.8524 0.7799 0.6389
1.78 0.8767 0.7742 0.6695
1.80 0.9031 0.7664 0.7083
1.82 0.9301 0.7572 0.7518
1.84 0.9575 0.7475 0.7966
1.86 0.9856 0.7384 0.8388
1.88 1.0146 0.7313 0.8755
1.90 1.0440 0.7273 0.9044
1.92 1.0725 0.7273 0.9241
1.94 1.0979 0.7311 0.9340
1.96 1.1181 0.7381 0.9342
1.98 1.1310 0.7469 0.9253
2.00 1.1359 0.7562 0.9084
2.02 1.1325 0.7649 0.8850
2.04 1.1215 0.7722 0.8568
2.06 1.1034 0.7772 0.8256
2.08 1.0784 0.7789 0.7929
2.10 1.0466 0.7757 0.7598
2.12 1.0080 0.7660 0.7269
2.14 0.9632 0.7485 0.6948
2.16 0.9136 0.7228 0.6637
2.18 0.8618 0.6896 0.6341
2.20 0.8104 0.6508 0.6063
2.22 0.7621 0.6090 0.5807
2.24 0.7186 0.5674 0.5577
2.26 0.6808 0.5291 0.5370
2.28 0.6486 0.4964 0.5188
2.30 0.6211 0.4711 0.5027
2.32 0.5973 0.4535 0.4885
2.34 0.5760 0.4434 0.4763
2.36 0.5562 0.4400 0.4661
2.38 0.5375 0.4422 0.4582
2.40 0.5197 0.4487 0.4526
2.42 0.5035 0.4585 0.4491
2.44 0.4897 0.4702 0.4476
2.46 0.4794 0.4825 0.4477
2.48 0.4731 0.4942 0.4488
2.50 0.4707 0.5042 0.4507
2.52 0.4713 0.5123 0.4531
2.54 0.4734 0.5188 0.4560
2.56 0.4757 0.5244 0.4598
2.58 0.4767 0.5303 0.4650
2.60 0.4758 0.5373 0.4720
2.62 0.4727 0.5458 0.4812
2.64 0.4673 0.5561 0.4922
2.66 0.4601 0.5682 0.5044
2.68 0.4516 0.5818 0.5168
2.70 0.4426 0.5968 0.5286
2.72 0.4342 0.6125 0.5389
2.74 0.4275 0.6286 0.5478
2.76 0.4236 0.6446 0.5555
2.78 0.4229 0.6601 0.5625
2.80 0.4256 0.6748 0.5698
2.82 0.4312 0.6886 0.5779
2.84 0.4387 0.7017 0.5879
2.86 0.4473 0.7145 0.6006
2.88 0.4558 0.7276 0.6170
2.90 0.4635 0.7421 0.6382
2.92 0.4695 0.7591 0.6648
2.94 0.4736 0.7797 0.6974
2.96 0.4757 0.8046 0.7356
2.98 0.4761 0.8341 0.7787
3.00 0.4756 0.8679 0.8253
3.02 0.4751 0.9051 0.8741
```

Each is summed from zero, a row standing for 0.01 eV on either side, and the table gives the photon energy by which the area reaches each value. Areas are used since the mesh leaves spikes in the curve itself.

| Area under ε₂ from zero (eV) | Reached at rest by (eV) | At 300 K, pattern 1 (eV) | At 300 K, pattern 2 (eV) | Shift (meV) |
| --- | --- | --- | --- | --- |
| 0.01 | 1.303 | 0.765 | 0.369 | −736 ± 198 |
| 0.03 | 1.370 | 0.918 | 0.459 | −682 ± 229 |
| 0.1 | 1.489 | 1.008 | 0.558 | −706 ± 225 |
| 0.3 | 1.731 | 1.114 | 0.687 | −830 ± 214 |
| 1 | 2.611 | 2.005 | 1.388 | −915 ± 308 |

The area in each window, in eV, shows how the motion changes the absorption there.

| Window (eV) | At rest | At 300 K |
| --- | --- | --- |
| 0.0 to 0.5 | 0.0000 | 0.0250 ± 0.0250 |
| 0.5 to 1.0 | 0.0000 | 0.3157 ± 0.2251 |
| 1.0 to 1.5 | 0.1082 | 0.5123 ± 0.0294 |
| 1.5 to 2.0 | 0.4590 | 0.3651 ± 0.0012 |
| 2.0 to 2.5 | 0.3801 | 0.2984 ± 0.0007 |
| 2.5 to 3.0 | 0.2281 | 0.3027 ± 0.0199 |

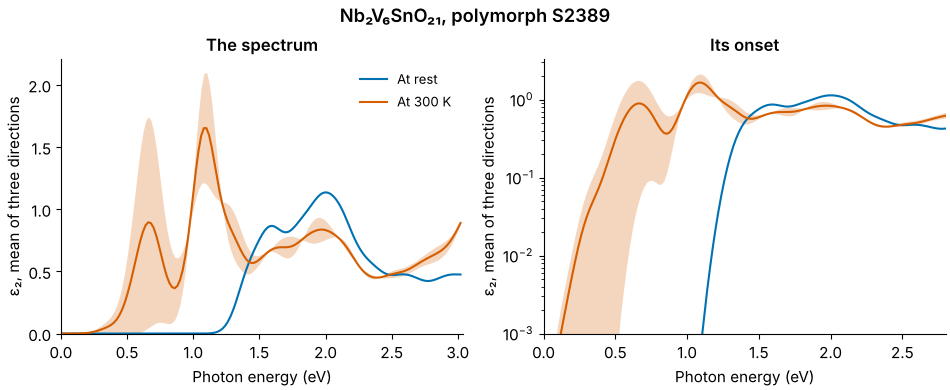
The imaginary part of the permittivity in a supercell of 60 atoms, at rest and displaced as at 300 K, on a linear and a logarithmic scale. The shading spans the two pairs of arrangements. Both curves have the same Gaussian smearing of 0.1 eV.

### Limits

The mesh's least gap at rest is 1.23 eV, against 1.04 eV at the wave vectors where the gap's shift is followed. A mesh this coarse can leave false peaks in either curve, and no finer one was tried.

The smallest areas can follow the smearing's tail and each arrangement's outermost levels, whose least gaps on the mesh are 0.69, 0.95, 0.32 and 1.47 eV. Those depend on the supercell's size, so these shifts aren't the gap's.

Electrons and holes don't interact, the gap is that of r²SCAN+rVV10+U, and spin–orbit coupling, thermal expansion and polar waves longer than the supercell are left out.

The bars are half the difference between two pairs of arrangements, and at least one in the last digit. They cover sampling alone, and two pairs can agree by chance.

The displacements are those of PET-MAD's harmonic phonons, and DFT's restoring work on them is 1.21 times the harmonic one.

### Wall time and hardware

VASP, r²SCAN+rVV10+U with spin, self-consistent density and optical spectrum of a supercell of 60 atoms: 37 min of wall time in one run, on 60 virtual x86-64 CPUs of shared hosts, with one rank on each or on every other one
VASP, r²SCAN+rVV10+U with spin, self-consistent density and optical spectrum of a supercell of 60 atoms: a median of 99.5 min of wall time each (97 to 108 over 4 runs, to the nearest minute), on 16 virtual x86-64 CPUs of shared hosts

Further known sources of error: the electrons' incomplete convergence.
